# The electronic structure of CsAlSnAs2, state by state (part 1 of 2)

The nominal charges in CsAlSnAs2 are Cs +1, Al +3, Sn +2 and As -3. A search with a learned interatomic potential found its low states, of which a few were chosen to stand for the rest. The states were relaxed in DFT (VASP 6.6.1, r²SCAN+rVV10, PAW, a cutoff of 600 eV, no spin-orbit coupling and no U), keeping their symmetry. They were picked by the potential's energies, as the lowest states of the close polymorphs and of some unlike ones, with samples of the orderings, so some low states are left out. The relaxations used a coarser k-mesh than the final energies and bands. A structure is given by its space group, its conventional cell in Å and degrees, and one atom of each site, with its Wyckoff position and fractional coordinates. Wave vectors and meshes refer to the primitive cell that was calculated, which isn't always the one printed. An atom's neighbours are those within 1.2 times the distance of its nearest, with each distance scaled by the two atoms' covalent radii, and any within the sum of those radii.

F1-1, one ordering of polymorph F1, has 20 atoms in the cell that was calculated.
Its relaxation, from the learned potential's structure, with the volume in Å³/atom, the pressure in GPa, the largest force in eV/Å and the energy in meV/atom above the last step's:
29.905 +0.71 0.130 +1.74
30.507 0.00 0.125 +0.87
30.389 +0.04 0.015 +0.01
30.432 0.00 0.003 0.00
Relaxed:
C2/m; a 19.343, b 4.066, c 16.651, α 90.0, β 111.6, γ 90.0
Cs 2b 0.000 0.500 0.000
Cs 4i 0.935 0.000 0.727
Cs 2c 0.000 0.000 0.500
Al 4i 0.851 0.500 0.132
Al 4i 0.218 0.000 0.544
Sn 4i 0.297 0.500 0.920
Sn 4i 0.198 0.000 0.699
As 4i 0.672 0.000 0.166
As 4i 0.895 0.000 0.082
As 4i 0.844 0.500 0.538
As 4i 0.112 0.500 0.710
Cs has 6 to 8 As at 3.46–4.07 Å; Al has 3 As at 2.46–2.49 Å; Sn has 3 As at 2.66–2.68 Å.
By those neighbours, the Cs polyhedra share edges and faces with one another and form sheets; the Al polyhedra share corners and edges with one another and form chains; the Sn polyhedra share corners with one another and form chains. All the bonds between cations and anions together form a three-dimensional network.

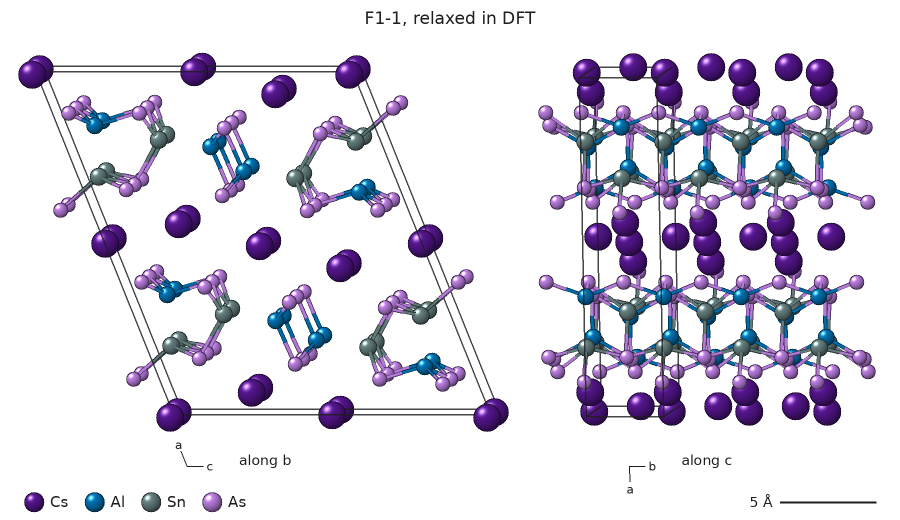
F1-1, relaxed in DFT, seen along b (left) and along c (right), with its conventional cell outlined. The bonds of Cs are left out.

Volume 30.43 Å³/atom. Energy 0.0 meV/atom above DFT's lowest, where the learned potential had 0.0 above its own lowest of these.
On the final k-mesh, 6×3×2, the largest force is 0.030 eV/Å.
The gap is 0.99 eV, and the smallest direct one 1.13 eV.
The valence top lies at Γ, and is, by the weights at the k-mesh's own edge, 67% As p, 20% Sn p and 4% Sn s. Its inverse masses along x, y and z are 1.56, 0.80 and 3.51 per electron mass.
The conduction bottom lies at Y_2, and is, by the weights at the k-mesh's own edge, 26% Sn p, 25% As s, 10% As p, 7% Sn s and 6% Al s. Its inverse masses along x, y and z are 1.61, 5.86 and 4.32 per electron mass.
The relaxation and the bands in r²SCAN+rVV10 took 2914 s on 16 CPU cores (Intel(R) Xeon(R) Processor).
In our DFT code, on that code's own k-mesh, r²SCAN without rVV10 gives a gap of 1.40 eV and the hybrid with 12.5% exact exchange 1.91 eV. That share is 1/ε∞, with ε∞ = 8.02 from r²SCAN's linear response for this state. Adding the shift gives 1.51 eV.
The bands nearest the valence top, in eV from it:
Γ: -1.22 -1.02 -0.95 -0.83 -0.65 -0.59 -0.47 0.00 1.37 1.41 1.62 1.89 2.01 2.04 2.29 2.41
C: -1.98 -1.91 -1.88 -1.70 -1.29 -1.15 -1.14 -1.10 1.61 1.78 1.83 1.98 2.06 2.24 2.50 2.50
C_2: -1.98 -1.91 -1.88 -1.70 -1.29 -1.15 -1.14 -1.10 1.61 1.78 1.83 1.98 2.06 2.24 2.50 2.50
Y_2: -1.13 -1.01 -1.00 -0.86 -0.83 -0.69 -0.15 -0.14 0.99 1.39 1.65 1.82 1.87 2.12 2.22 2.57
M_2: -1.09 -1.03 -1.02 -0.80 -0.71 -0.69 -0.53 -0.11 1.36 1.38 1.78 1.81 1.86 2.00 2.28 2.37
D: -2.01 -1.96 -1.75 -1.74 -1.30 -1.26 -1.17 -1.14 1.65 1.67 1.84 2.00 2.06 2.19 2.43 2.50
D_2: -2.01 -1.96 -1.75 -1.74 -1.30 -1.26 -1.17 -1.14 1.65 1.67 1.84 2.00 2.06 2.19 2.43 2.50
A: -1.02 -1.00 -0.78 -0.74 -0.68 -0.58 -0.46 -0.41 1.44 1.48 1.55 1.74 1.88 2.27 2.47 2.50
L_2: -1.99 -1.92 -1.91 -1.65 -1.35 -1.30 -1.25 -0.97 1.53 1.78 1.82 2.02 2.08 2.17 2.32 2.58
V_2: -2.02 -1.91 -1.87 -1.73 -1.22 -1.21 -1.19 -1.04 1.55 1.82 1.94 1.99 2.16 2.18 2.23 2.51
0.1 of the way from Γ to C: -1.26 -1.14 -0.93 -0.91 -0.78 -0.60 -0.44 -0.02 1.51 1.54 1.79 2.04 2.06 2.16 2.39 2.54
0.2 of the way from Γ to C: -1.47 -1.24 -1.09 -0.98 -0.93 -0.66 -0.39 -0.09 1.74 1.82 2.12 2.20 2.37 2.50 2.51 2.89
0.3 of the way from Γ to C: -1.58 -1.28 -1.27 -1.05 -0.97 -0.79 -0.37 -0.23 1.74 2.08 2.26 2.29 2.51 2.54 2.65 3.12
0.4 of the way from Γ to C: -1.57 -1.36 -1.35 -1.12 -1.07 -0.97 -0.42 -0.41 1.62 2.03 2.13 2.34 2.40 2.54 2.83 3.06
0.5 of the way from Γ to C: -1.55 -1.50 -1.38 -1.23 -1.23 -1.16 -0.61 -0.51 1.53 1.77 1.99 2.32 2.43 2.56 2.73 2.98
0.6 of the way from Γ to C: -1.66 -1.55 -1.41 -1.38 -1.36 -1.34 -0.81 -0.64 1.55 1.59 1.87 2.23 2.37 2.52 2.59 2.80
0.7 of the way from Γ to C: -1.83 -1.62 -1.57 -1.53 -1.43 -1.33 -0.97 -0.76 1.50 1.64 1.80 2.13 2.29 2.34 2.53 2.58
0.8 of the way from Γ to C: -1.93 -1.86 -1.73 -1.59 -1.40 -1.27 -1.07 -0.87 1.49 1.68 1.83 2.12 2.16 2.19 2.43 2.49
0.9 of the way from Γ to C: -2.05 -1.97 -1.88 -1.64 -1.34 -1.20 -1.13 -0.99 1.54 1.74 1.82 2.02 2.07 2.29 2.32 2.50
0.1 of the way from C_2 to Y_2: -1.88 -1.81 -1.76 -1.69 -1.30 -1.23 -1.09 -1.07 1.70 1.73 1.93 1.99 2.20 2.25 2.47 2.60
0.2 of the way from C_2 to Y_2: -1.77 -1.70 -1.62 -1.56 -1.35 -1.25 -1.01 -0.99 1.70 1.82 2.00 2.05 2.37 2.41 2.44 2.55
0.3 of the way from C_2 to Y_2: -1.59 -1.55 -1.51 -1.44 -1.39 -1.17 -0.90 -0.86 1.71 1.94 2.06 2.17 2.40 2.43 2.55 2.67
0.4 of the way from C_2 to Y_2: -1.54 -1.48 -1.37 -1.32 -1.24 -1.07 -0.73 -0.68 1.77 2.00 2.20 2.24 2.41 2.46 2.67 2.71
0.5 of the way from C_2 to Y_2: -1.56 -1.45 -1.31 -1.09 -1.09 -0.99 -0.53 -0.49 1.83 2.07 2.23 2.24 2.53 2.63 2.73 2.78
0.6 of the way from C_2 to Y_2: -1.56 -1.45 -1.27 -0.98 -0.98 -0.89 -0.35 -0.31 1.78 2.08 2.26 2.33 2.60 2.76 2.76 2.83
0.7 of the way from C_2 to Y_2: -1.48 -1.43 -1.20 -0.99 -0.91 -0.79 -0.22 -0.18 1.61 1.96 2.34 2.37 2.50 2.56 2.75 2.88
0.8 of the way from C_2 to Y_2: -1.31 -1.29 -1.04 -1.03 -0.86 -0.77 -0.15 -0.11 1.36 1.72 2.08 2.19 2.28 2.39 2.44 2.79
0.9 of the way from C_2 to Y_2: -1.12 -1.10 -1.08 -0.89 -0.81 -0.77 -0.13 -0.13 1.11 1.49 1.78 1.93 1.99 2.21 2.29 2.63
0.1 of the way from Y_2 to Γ: -1.12 -1.01 -1.01 -0.86 -0.83 -0.69 -0.18 -0.11 1.00 1.38 1.65 1.81 1.89 2.12 2.22 2.57
0.2 of the way from Y_2 to Γ: -1.10 -1.02 -1.01 -0.86 -0.81 -0.69 -0.22 -0.08 1.02 1.36 1.67 1.80 1.91 2.11 2.23 2.60
0.3 of the way from Y_2 to Γ: -1.08 -1.05 -1.01 -0.86 -0.79 -0.68 -0.26 -0.06 1.06 1.35 1.67 1.79 1.95 2.11 2.23 2.63
0.4 of the way from Y_2 to Γ: -1.08 -1.05 -1.01 -0.85 -0.76 -0.68 -0.30 -0.04 1.10 1.34 1.67 1.78 1.99 2.12 2.23 2.64
0.5 of the way from Y_2 to Γ: -1.11 -1.02 -1.02 -0.85 -0.73 -0.67 -0.34 -0.03 1.16 1.35 1.66 1.78 2.03 2.12 2.24 2.60
0.6 of the way from Y_2 to Γ: -1.16 -1.02 -1.00 -0.84 -0.69 -0.66 -0.38 -0.02 1.21 1.37 1.65 1.79 2.05 2.13 2.26 2.53
0.7 of the way from Y_2 to Γ: -1.20 -1.02 -0.99 -0.84 -0.66 -0.66 -0.41 -0.01 1.26 1.39 1.63 1.80 2.05 2.12 2.29 2.45
0.8 of the way from Y_2 to Γ: -1.22 -1.02 -0.97 -0.83 -0.65 -0.63 -0.44 -0.01 1.31 1.41 1.62 1.83 2.05 2.08 2.32 2.39
0.9 of the way from Y_2 to Γ: -1.22 -1.02 -0.96 -0.83 -0.65 -0.60 -0.46 0.00 1.35 1.41 1.62 1.87 2.04 2.04 2.31 2.40
0.1 of the way from Γ to M_2: -1.22 -1.02 -0.95 -0.83 -0.65 -0.60 -0.46 -0.01 1.36 1.41 1.61 1.89 2.00 2.05 2.31 2.39
0.2 of the way from Γ to M_2: -1.22 -1.02 -0.97 -0.83 -0.65 -0.62 -0.43 -0.04 1.35 1.42 1.60 1.86 2.01 2.08 2.30 2.40
0.3 of the way from Γ to M_2: -1.22 -1.02 -0.98 -0.82 -0.66 -0.64 -0.39 -0.10 1.34 1.44 1.59 1.84 2.02 2.11 2.24 2.46
0.4 of the way from Γ to M_2: -1.19 -1.02 -1.00 -0.82 -0.67 -0.66 -0.35 -0.16 1.33 1.45 1.59 1.83 2.02 2.13 2.19 2.52
0.5 of the way from Γ to M_2: -1.15 -1.03 -1.02 -0.81 -0.68 -0.67 -0.31 -0.22 1.32 1.45 1.59 1.83 2.00 2.13 2.19 2.52
0.6 of the way from Γ to M_2: -1.11 -1.04 -1.03 -0.81 -0.69 -0.68 -0.34 -0.22 1.32 1.45 1.61 1.83 1.97 2.11 2.21 2.48
0.7 of the way from Γ to M_2: -1.08 -1.05 -1.03 -0.80 -0.70 -0.68 -0.41 -0.18 1.32 1.43 1.65 1.83 1.94 2.08 2.25 2.42
0.8 of the way from Γ to M_2: -1.08 -1.04 -1.03 -0.80 -0.71 -0.68 -0.47 -0.14 1.33 1.41 1.70 1.82 1.91 2.04 2.27 2.39
0.9 of the way from Γ to M_2: -1.09 -1.03 -1.02 -0.80 -0.71 -0.69 -0.51 -0.12 1.35 1.39 1.75 1.81 1.89 2.01 2.28 2.37
0.1 of the way from M_2 to D: -1.14 -1.08 -1.00 -0.99 -0.79 -0.57 -0.54 -0.09 1.50 1.53 1.89 1.92 1.94 2.13 2.27 2.43
0.2 of the way from M_2 to D: -1.37 -1.36 -1.09 -1.00 -0.85 -0.59 -0.48 -0.10 1.82 1.90 2.02 2.12 2.15 2.35 2.49 2.63
0.3 of the way from M_2 to D: -1.61 -1.53 -1.25 -0.97 -0.88 -0.70 -0.43 -0.18 1.97 2.05 2.21 2.30 2.43 2.70 2.73 2.98
0.4 of the way from M_2 to D: -1.56 -1.56 -1.32 -0.98 -0.97 -0.86 -0.43 -0.33 1.94 2.00 2.24 2.45 2.58 2.65 2.85 2.97
0.5 of the way from M_2 to D: -1.59 -1.51 -1.34 -1.16 -1.08 -1.01 -0.56 -0.44 1.87 1.92 2.18 2.24 2.56 2.71 2.73 2.82
0.6 of the way from M_2 to D: -1.60 -1.50 -1.45 -1.33 -1.28 -1.10 -0.76 -0.55 1.73 1.94 2.06 2.07 2.33 2.66 2.73 2.74
0.7 of the way from M_2 to D: -1.72 -1.65 -1.56 -1.47 -1.31 -1.24 -0.93 -0.70 1.63 1.92 1.92 2.04 2.17 2.58 2.63 2.69
0.8 of the way from M_2 to D: -1.87 -1.76 -1.72 -1.42 -1.39 -1.35 -1.03 -0.89 1.59 1.83 1.84 2.03 2.17 2.44 2.47 2.65
0.9 of the way from M_2 to D: -1.95 -1.91 -1.72 -1.60 -1.36 -1.27 -1.12 -1.06 1.61 1.77 1.80 1.99 2.23 2.23 2.37 2.59
0.1 of the way from D_2 to A: -1.92 -1.91 -1.85 -1.72 -1.38 -1.25 -1.16 -1.01 1.49 1.79 1.91 1.94 2.03 2.21 2.39 2.50
0.2 of the way from D_2 to A: -1.96 -1.75 -1.75 -1.68 -1.44 -1.30 -0.99 -0.88 1.35 1.86 1.95 2.00 2.06 2.31 2.32 2.58
0.3 of the way from D_2 to A: -1.86 -1.65 -1.62 -1.54 -1.45 -1.30 -0.81 -0.75 1.29 1.81 2.06 2.10 2.15 2.37 2.45 2.71
0.4 of the way from D_2 to A: -1.67 -1.60 -1.46 -1.36 -1.36 -1.27 -0.64 -0.63 1.33 1.78 2.13 2.16 2.28 2.58 2.62 2.86
0.5 of the way from D_2 to A: -1.57 -1.55 -1.28 -1.25 -1.19 -1.13 -0.53 -0.47 1.50 1.81 2.19 2.23 2.38 2.80 2.81 2.84
0.6 of the way from D_2 to A: -1.55 -1.52 -1.22 -1.05 -1.04 -0.90 -0.48 -0.34 1.78 1.87 2.24 2.27 2.45 2.69 2.83 3.00
0.7 of the way from D_2 to A: -1.55 -1.51 -1.17 -0.96 -0.85 -0.69 -0.47 -0.26 1.88 2.09 2.26 2.27 2.49 2.50 2.66 3.06
0.8 of the way from D_2 to A: -1.44 -1.40 -1.04 -0.92 -0.73 -0.55 -0.49 -0.25 1.76 1.96 2.04 2.17 2.31 2.52 2.57 2.75
0.9 of the way from D_2 to A: -1.14 -1.10 -0.90 -0.84 -0.68 -0.54 -0.48 -0.33 1.56 1.63 1.69 1.91 1.98 2.34 2.60 2.61
0.1 of the way from A to Γ: -1.02 -1.00 -0.78 -0.76 -0.68 -0.58 -0.48 -0.37 1.43 1.49 1.55 1.74 1.89 2.27 2.46 2.49
0.2 of the way from A to Γ: -1.02 -1.01 -0.80 -0.79 -0.68 -0.57 -0.50 -0.31 1.41 1.52 1.54 1.73 1.90 2.26 2.44 2.48
0.3 of the way from A to Γ: -1.02 -1.02 -0.85 -0.79 -0.67 -0.57 -0.51 -0.25 1.39 1.52 1.56 1.72 1.92 2.24 2.42 2.46
0.4 of the way from A to Γ: -1.05 -1.02 -0.90 -0.80 -0.67 -0.57 -0.51 -0.19 1.38 1.50 1.59 1.72 1.95 2.22 2.40 2.45
0.5 of the way from A to Γ: -1.09 -1.02 -0.92 -0.81 -0.66 -0.58 -0.50 -0.13 1.37 1.48 1.61 1.72 1.97 2.19 2.37 2.43
0.6 of the way from A to Γ: -1.15 -1.02 -0.94 -0.81 -0.66 -0.58 -0.49 -0.09 1.36 1.46 1.62 1.74 1.99 2.16 2.35 2.42
0.7 of the way from A to Γ: -1.20 -1.02 -0.94 -0.82 -0.65 -0.59 -0.48 -0.05 1.36 1.44 1.62 1.78 2.00 2.12 2.33 2.41
0.8 of the way from A to Γ: -1.22 -1.02 -0.95 -0.83 -0.65 -0.59 -0.48 -0.02 1.36 1.42 1.62 1.83 2.01 2.08 2.31 2.41
0.9 of the way from A to Γ: -1.22 -1.02 -0.95 -0.83 -0.65 -0.59 -0.47 -0.01 1.36 1.41 1.62 1.87 2.01 2.05 2.30 2.41
0.1 of the way from L_2 to Γ: -1.96 -1.88 -1.86 -1.61 -1.38 -1.35 -1.12 -0.94 1.48 1.76 1.86 2.04 2.07 2.18 2.41 2.58
0.2 of the way from L_2 to Γ: -1.94 -1.78 -1.71 -1.54 -1.43 -1.33 -0.96 -0.86 1.41 1.75 1.83 2.08 2.19 2.24 2.54 2.63
0.3 of the way from L_2 to Γ: -1.80 -1.65 -1.57 -1.47 -1.40 -1.31 -0.83 -0.74 1.41 1.69 1.88 2.19 2.30 2.36 2.65 2.70
0.4 of the way from L_2 to Γ: -1.64 -1.52 -1.44 -1.35 -1.31 -1.27 -0.68 -0.62 1.50 1.65 1.95 2.32 2.37 2.55 2.71 2.80
0.5 of the way from L_2 to Γ: -1.57 -1.49 -1.32 -1.24 -1.15 -1.12 -0.54 -0.49 1.60 1.77 2.06 2.36 2.46 2.56 2.83 2.90
0.6 of the way from L_2 to Γ: -1.57 -1.43 -1.28 -1.09 -1.04 -0.92 -0.42 -0.35 1.69 2.03 2.20 2.34 2.43 2.54 2.82 3.06
0.7 of the way from L_2 to Γ: -1.55 -1.36 -1.20 -1.01 -0.96 -0.76 -0.37 -0.22 1.78 2.08 2.26 2.31 2.49 2.54 2.61 3.05
0.8 of the way from L_2 to Γ: -1.43 -1.26 -1.05 -0.96 -0.92 -0.65 -0.38 -0.10 1.74 1.80 2.10 2.15 2.35 2.43 2.54 2.80
0.9 of the way from L_2 to Γ: -1.26 -1.13 -0.93 -0.90 -0.77 -0.60 -0.44 -0.03 1.50 1.53 1.77 2.01 2.06 2.15 2.39 2.52
0.1 of the way from Γ to V_2: -1.26 -1.13 -0.93 -0.91 -0.77 -0.60 -0.44 -0.02 1.49 1.53 1.77 2.02 2.06 2.15 2.39 2.53
0.2 of the way from Γ to V_2: -1.44 -1.24 -1.07 -0.96 -0.93 -0.66 -0.39 -0.08 1.72 1.78 2.10 2.17 2.35 2.45 2.52 2.82
0.3 of the way from Γ to V_2: -1.56 -1.28 -1.25 -1.03 -0.96 -0.77 -0.36 -0.20 1.76 2.03 2.28 2.29 2.51 2.59 2.62 3.04
0.4 of the way from Γ to V_2: -1.56 -1.35 -1.33 -1.09 -1.04 -0.94 -0.40 -0.37 1.68 2.05 2.17 2.33 2.44 2.54 2.82 3.08
0.5 of the way from Γ to V_2: -1.56 -1.45 -1.37 -1.19 -1.17 -1.12 -0.56 -0.50 1.60 1.85 2.04 2.33 2.48 2.50 2.79 2.96
0.6 of the way from Γ to V_2: -1.65 -1.52 -1.38 -1.35 -1.32 -1.25 -0.77 -0.64 1.57 1.71 1.96 2.26 2.40 2.56 2.61 2.81
0.7 of the way from Γ to V_2: -1.80 -1.58 -1.54 -1.45 -1.39 -1.33 -0.95 -0.77 1.52 1.73 1.94 2.13 2.29 2.44 2.55 2.63
0.8 of the way from Γ to V_2: -1.89 -1.75 -1.70 -1.56 -1.38 -1.29 -1.08 -0.88 1.51 1.79 1.98 2.05 2.14 2.30 2.40 2.59
0.9 of the way from Γ to V_2: -1.98 -1.86 -1.83 -1.68 -1.29 -1.23 -1.16 -0.98 1.53 1.82 1.95 2.01 2.15 2.19 2.27 2.55
The density of states per eV and atom, smeared by 0.1 eV, against the energy in eV from the valence top. An orbital's share counts only what lies in the atoms' spheres. Energies with no states are left out. Columns: total, As p, Sn s, Sn p, Cs d.
-7.6: 0.08 0.01 0.03 0.00 0.00
-7.4: 0.49 0.05 0.15 0.00 0.00
-7.2: 0.37 0.03 0.11 0.00 0.00
-7.0: 0.21 0.02 0.06 0.00 0.00
-6.8: 0.21 0.02 0.05 0.00 0.00
-6.6: 0.14 0.01 0.04 0.00 0.00
-6.4: 0.16 0.01 0.03 0.00 0.00
-6.2: 0.18 0.01 0.04 0.00 0.00
-6.0: 0.13 0.01 0.03 0.00 0.00
-5.8: 0.02 0.00 0.00 0.00 0.00
-5.6: 0.05 0.01 0.00 0.00 0.00
-5.4: 0.17 0.04 0.00 0.01 0.00
-5.2: 0.25 0.06 0.00 0.01 0.00
-5.0: 0.30 0.07 0.01 0.02 0.00
-4.8: 0.38 0.09 0.01 0.02 0.00
-4.6: 0.09 0.02 0.00 0.00 0.00
-4.4: 0.15 0.03 0.00 0.01 0.00
-4.2: 0.30 0.07 0.00 0.01 0.00
-4.0: 0.25 0.06 0.00 0.02 0.00
-3.8: 0.23 0.06 0.00 0.03 0.00
-3.6: 0.30 0.08 0.00 0.04 0.00
-3.4: 0.21 0.06 0.00 0.02 0.00
-3.2: 0.56 0.17 0.00 0.07 0.00
-3.0: 0.64 0.19 0.00 0.08 0.00
-2.8: 0.41 0.13 0.00 0.04 0.00
-2.6: 0.68 0.22 0.00 0.07 0.00
-2.4: 0.74 0.26 0.00 0.07 0.00
-2.2: 0.64 0.23 0.00 0.05 0.00
-2.0: 0.68 0.26 0.00 0.05 0.01
-1.8: 0.90 0.36 0.00 0.07 0.01
-1.6: 0.87 0.34 0.00 0.07 0.01
-1.4: 0.72 0.28 0.00 0.04 0.01
-1.2: 0.61 0.25 0.00 0.04 0.00
-1.0: 0.58 0.24 0.00 0.04 0.00
-0.8: 0.57 0.21 0.01 0.06 0.00
-0.6: 0.23 0.09 0.00 0.02 0.00
-0.4: 0.24 0.09 0.01 0.03 0.00
-0.2: 0.20 0.07 0.00 0.02 0.00
0.0: 0.04 0.01 0.00 0.00 0.00
1.0: 0.02 0.00 0.00 0.00 0.00
1.2: 0.04 0.00 0.00 0.00 0.00
1.4: 0.20 0.02 0.01 0.02 0.00
1.6: 0.30 0.03 0.01 0.03 0.01
1.8: 0.48 0.06 0.02 0.04 0.01
2.0: 0.63 0.08 0.03 0.05 0.02
2.2: 0.65 0.09 0.03 0.05 0.02
2.4: 0.62 0.09 0.02 0.04 0.03
2.6: 0.67 0.10 0.03 0.04 0.03
2.8: 0.65 0.08 0.02 0.05 0.04
3.0: 0.59 0.05 0.01 0.04 0.05
3.2: 0.83 0.07 0.01 0.06 0.08
3.4: 0.88 0.08 0.01 0.07 0.08
3.6: 0.79 0.07 0.00 0.07 0.07
3.8: 0.78 0.06 0.00 0.07 0.08
4.0: 0.80 0.06 0.00 0.06 0.09
4.2: 0.74 0.06 0.00 0.06 0.08
4.4: 0.70 0.06 0.00 0.05 0.08
4.6: 0.78 0.06 0.00 0.06 0.09
4.8: 0.73 0.05 0.00 0.05 0.09
5.0: 0.65 0.05 0.00 0.04 0.08
5.2: 0.80 0.06 0.00 0.04 0.11
5.4: 0.88 0.07 0.00 0.04 0.13
5.6: 0.82 0.06 0.00 0.04 0.12
5.8: 0.89 0.06 0.00 0.04 0.14
6.0: 0.89 0.06 0.00 0.04 0.16
6.2: 0.90 0.07 0.00 0.04 0.16
6.4: 0.84 0.06 0.00 0.04 0.15
6.6: 0.95 0.08 0.00 0.04 0.17
6.8: 0.77 0.07 0.00 0.04 0.14
7.0: 0.80 0.07 0.00 0.04 0.16

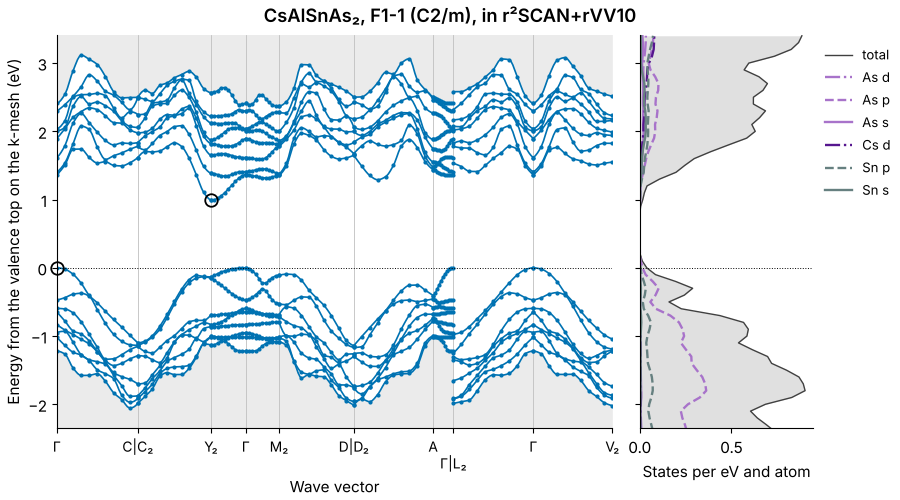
Bands and density of states of F1-1, in its cell of 20 atoms. The gap is 0.99 eV and indirect. The valence top lies at Γ with most weight on As p, and the conduction bottom at Y₂ with most on Sn p. Dots are calculated levels and lines join them in order of energy; only 16 bands round the valence top were kept, and any others lie in the grey areas. Rings mark the band edges.

F1-13, an ordering of polymorph F1, has 40 atoms in the cell that was calculated.
Its relaxation, from the learned potential's structure, with the volume in Å³/atom, the pressure in GPa, the largest force in eV/Å and the energy in meV/atom above the last step's:
30.005 +0.68 0.132 +1.65
30.609 +0.04 0.132 +0.81
30.505 -0.01 0.032 0.00
Relaxed:
P1; a 4.070, b 9.913, c 15.970, α 76.1, β 82.7, γ 78.2
Cs 0.498 0.006 0.996
Cs 0.926 0.869 0.272
Cs 0.062 0.153 0.728
Cs 0.000 0.499 0.501
Al 0.348 0.431 0.873
Al 0.810 0.297 0.081
Al 0.218 0.104 0.458
Al 0.783 0.889 0.545
Sn 0.200 0.682 0.917
Sn 0.199 0.296 0.302
Sn 0.804 0.695 0.699
Sn 0.663 0.546 0.124
As 0.670 0.829 0.831
As 0.888 0.298 0.925
As 0.346 0.845 0.463
As 0.610 0.481 0.295
As 0.098 0.723 0.079
As 0.388 0.512 0.714
As 0.656 0.147 0.539
As 0.324 0.188 0.161
Cs has 6 to 8 As at 3.43–4.23 Å; Al has 3 As at 2.45–2.50 Å; Sn has 3 As at 2.64–2.70 Å.
By those neighbours, the Cs polyhedra share edges and faces with one another and form sheets; the Al polyhedra share corners and edges with one another and form chains; the Sn polyhedra share corners with one another and form chains. All the bonds between cations and anions together form a three-dimensional network.

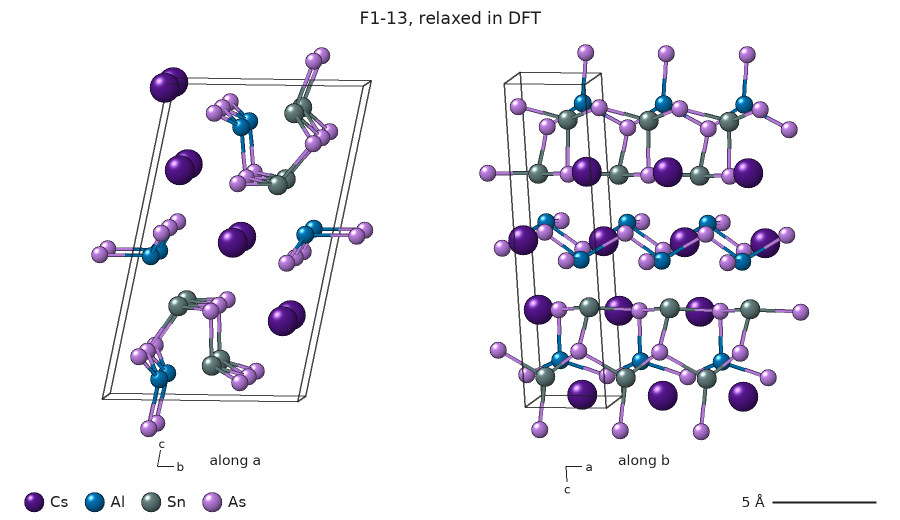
F1-13, relaxed in DFT, seen along a (left) and along b (right), with its conventional cell outlined. The bonds of Cs are left out.

Volume 30.51 Å³/atom. Energy +6.5 meV/atom above DFT's lowest, where the learned potential had +6.4 above its own lowest of these.
On the final k-mesh, 3×3×2, the largest force is 0.050 eV/Å.
The gap is 1.07 eV, and the smallest direct one 1.11 eV.
The valence top lies at k = (0.000, 0.000, 0.000) in the calculated cell's axes, and is, by the weights at the k-mesh's own edge, 67% As p, 20% Sn p and 4% Sn s. Its inverse masses along x, y and z are 0.71, 1.51 and 3.06 per electron mass.
The conduction bottom lies at k = (0.000, 0.333, 0.500) in the calculated cell's axes, and is, by the weights at the k-mesh's own edge, 25% As s, 23% Sn p, 12% As p, 9% Sn s and 6% Al s. Its inverse masses along x, y and z are 6.39, 1.15 and 3.56 per electron mass.
The relaxation and the bands in r²SCAN+rVV10 took 3666 s on 60 CPU cores (Intel(R) Xeon(R) Processor).
In our DFT code, on that code's own k-mesh, r²SCAN without rVV10 gives a gap of 1.32 eV and the hybrid with 12.5% exact exchange 1.84 eV. That share is 1/ε∞, with ε∞ = 8.02 from r²SCAN's linear response for F1-1, since this one's own ε∞ wasn't calculated. Adding the shift gives 1.59 eV.
The density of states per eV and atom, smeared by 0.1 eV, against the energy in eV from the valence top. An orbital's share counts only what lies in the atoms' spheres. Energies with no states are left out. Columns: total, Al s, As s, As p, Sn s, Sn p, Cs d.
-7.6: 0.16 0.00 0.01 0.02 0.05 0.00 0.00
-7.4: 0.42 0.01 0.02 0.04 0.13 0.00 0.00
-7.2: 0.32 0.01 0.02 0.03 0.10 0.00 0.00
-7.0: 0.19 0.00 0.02 0.01 0.05 0.00 0.00
-6.8: 0.25 0.01 0.03 0.02 0.07 0.00 0.00
-6.6: 0.15 0.00 0.02 0.01 0.04 0.00 0.00
-6.4: 0.11 0.00 0.02 0.01 0.02 0.00 0.00
-6.2: 0.33 0.00 0.06 0.02 0.07 0.01 0.00
-6.0: 0.07 0.00 0.01 0.00 0.01 0.00 0.00
-5.6: 0.03 0.00 0.00 0.01 0.00 0.00 0.00
-5.4: 0.20 0.03 0.00 0.05 0.00 0.01 0.00
-5.2: 0.26 0.04 0.01 0.06 0.00 0.01 0.00
-5.0: 0.24 0.03 0.01 0.06 0.00 0.01 0.00
-4.8: 0.39 0.05 0.02 0.09 0.00 0.02 0.00
-4.6: 0.12 0.02 0.01 0.03 0.00 0.01 0.00
-4.4: 0.12 0.01 0.01 0.03 0.00 0.00 0.00
-4.2: 0.30 0.03 0.03 0.07 0.00 0.01 0.00
-4.0: 0.22 0.01 0.01 0.05 0.00 0.02 0.00
-3.8: 0.24 0.01 0.01 0.06 0.00 0.03 0.00
-3.6: 0.34 0.00 0.00 0.09 0.00 0.04 0.00
-3.4: 0.29 0.00 0.00 0.08 0.00 0.04 0.00
-3.2: 0.53 0.00 0.01 0.16 0.00 0.06 0.00
-3.0: 0.62 0.01 0.01 0.19 0.01 0.07 0.00
-2.8: 0.43 0.00 0.00 0.13 0.00 0.05 0.00
-2.6: 0.57 0.00 0.01 0.19 0.00 0.05 0.00
-2.4: 0.71 0.00 0.01 0.25 0.00 0.07 0.00
-2.2: 0.75 0.00 0.01 0.27 0.00 0.07 0.00
-2.0: 0.69 0.00 0.01 0.26 0.00 0.05 0.00
-1.8: 0.83 0.00 0.01 0.33 0.00 0.07 0.01
-1.6: 0.82 0.00 0.01 0.32 0.00 0.06 0.01
-1.4: 0.69 0.00 0.00 0.28 0.00 0.04 0.01
-1.2: 0.70 0.00 0.00 0.28 0.01 0.05 0.00
-1.0: 0.60 0.00 0.00 0.25 0.00 0.04 0.00
-0.8: 0.47 0.00 0.00 0.18 0.01 0.04 0.00
-0.6: 0.31 0.00 0.00 0.12 0.01 0.03 0.00
-0.4: 0.25 0.00 0.00 0.09 0.01 0.03 0.00
-0.2: 0.21 0.00 0.00 0.07 0.01 0.02 0.00
0.0: 0.04 0.00 0.00 0.02 0.00 0.00 0.00
1.0: 0.02 0.00 0.00 0.00 0.00 0.00 0.00
1.2: 0.04 0.00 0.00 0.00 0.00 0.00 0.00
1.4: 0.16 0.00 0.01 0.02 0.01 0.02 0.00
1.6: 0.31 0.01 0.01 0.04 0.01 0.03 0.01
1.8: 0.47 0.01 0.02 0.06 0.02 0.04 0.01
2.0: 0.57 0.01 0.02 0.08 0.03 0.04 0.02
2.2: 0.61 0.01 0.02 0.09 0.03 0.04 0.02
2.4: 0.73 0.02 0.02 0.10 0.03 0.05 0.03
2.6: 0.69 0.02 0.02 0.09 0.02 0.05 0.04
2.8: 0.63 0.02 0.02 0.08 0.02 0.04 0.04
3.0: 0.81 0.02 0.02 0.08 0.01 0.06 0.06
3.2: 0.80 0.02 0.02 0.07 0.01 0.07 0.06
3.4: 0.84 0.02 0.02 0.07 0.01 0.07 0.07
3.6: 0.75 0.02 0.01 0.06 0.00 0.07 0.07
3.8: 0.75 0.02 0.01 0.06 0.00 0.07 0.08
4.0: 0.78 0.02 0.01 0.06 0.00 0.06 0.08
4.2: 0.75 0.02 0.01 0.06 0.00 0.07 0.08
4.4: 0.70 0.01 0.01 0.06 0.00 0.06 0.08

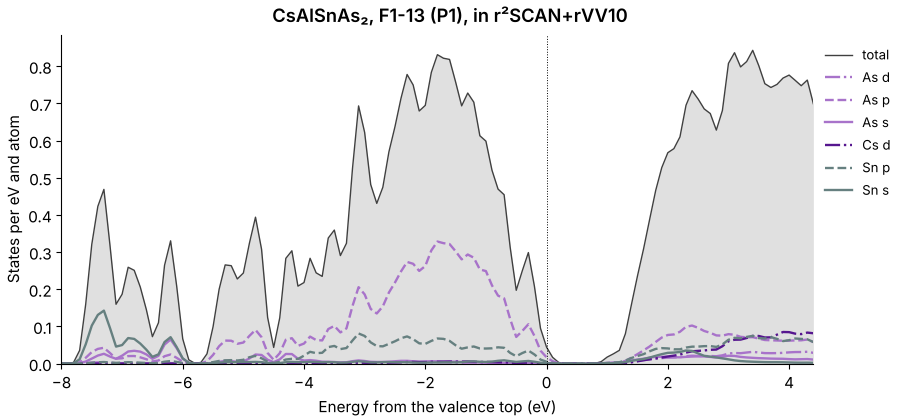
Density of states of F1-13, smeared by 0.1 eV. The gap on the k-mesh is 1.07 eV. The valence top has most weight on As p, and the conduction bottom on As s. No bands along a path were calculated for this cell of 40 atoms.

F1-3, an ordering of polymorph F1, has 40 atoms in the cell that was calculated.
Its relaxation, from the learned potential's structure, with the volume in Å³/atom, the pressure in GPa, the largest force in eV/Å and the energy in meV/atom above the last step's:
29.942 +0.70 0.136 +1.75
30.544 +0.04 0.130 +0.83
30.450 0.00 0.018 0.00
Relaxed:
P1; a 8.134, b 9.898, c 15.986, α 76.1, β 82.7, γ 78.1
Cs 0.252 0.999 0.000
Cs 0.031 0.142 0.726
Cs 0.469 0.855 0.274
Cs 0.999 0.501 0.499
Cs 0.750 0.994 0.004
Cs 0.532 0.132 0.729
Cs 0.973 0.849 0.271
Cs 0.502 0.500 0.500
Al 0.324 0.568 0.129
Al 0.095 0.702 0.918
Al 0.391 0.893 0.542
Al 0.109 0.110 0.456
Al 0.828 0.569 0.129
Al 0.890 0.894 0.543
Al 0.609 0.111 0.456
Al 0.675 0.431 0.868
Sn 0.403 0.321 0.082
Sn 0.400 0.700 0.698
Sn 0.100 0.303 0.301
Sn 0.168 0.452 0.875
Sn 0.601 0.674 0.920
Sn 0.896 0.322 0.082
Sn 0.900 0.700 0.698
Sn 0.599 0.306 0.301
As 0.165 0.176 0.167
As 0.057 0.704 0.074
As 0.328 0.152 0.537
As 0.195 0.516 0.704
As 0.456 0.284 0.919
As 0.305 0.488 0.288
As 0.172 0.850 0.462
As 0.330 0.817 0.836
As 0.665 0.173 0.169
As 0.553 0.706 0.082
As 0.828 0.152 0.538
As 0.694 0.515 0.710
As 0.943 0.283 0.920
As 0.808 0.488 0.288
As 0.672 0.852 0.460
As 0.842 0.818 0.836
Cs has 6 to 8 As at 3.45–4.20 Å; Al has 3 As at 2.46–2.50 Å; Sn has 3 As at 2.64–2.69 Å.
By those neighbours, the Cs polyhedra share edges and faces with one another and form sheets; the Al polyhedra share corners and edges with one another and form isolated groups and chains; the Sn polyhedra share corners with one another and form chains. All the bonds between cations and anions together form a three-dimensional network.

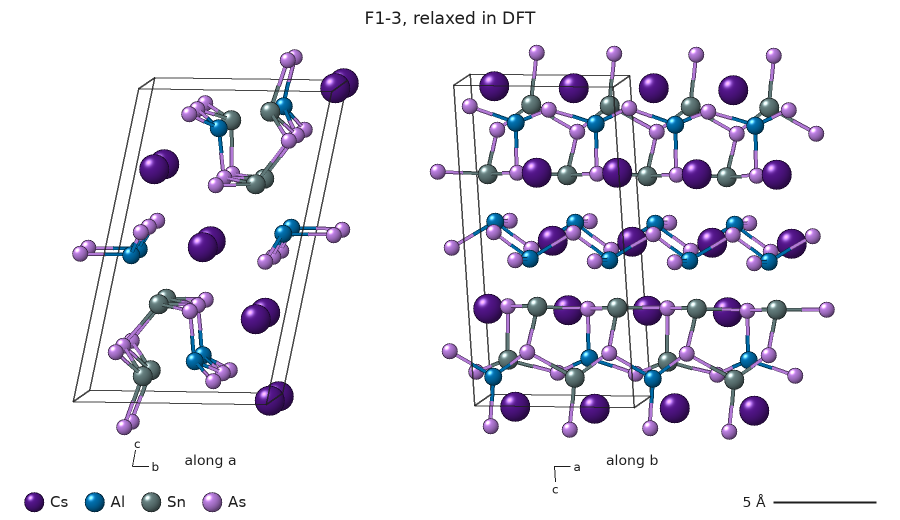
F1-3, relaxed in DFT, seen along a (left) and along b (right), with its conventional cell outlined. The bonds of Cs are left out.

Volume 30.45 Å³/atom. Energy +3.0 meV/atom above DFT's lowest, where the learned potential had +2.9 above its own lowest of these.
On the final k-mesh, 3×3×2, the largest force is 0.048 eV/Å.
The gap is 1.08 eV, and the smallest direct one 1.12 eV.
The valence top lies at k = (0.000, 0.000, 0.000) in the calculated cell's axes, and is, by the weights at the k-mesh's own edge, 67% As p, 20% Sn p and 4% Sn s. Its inverse masses along x, y and z are 0.78, 1.55 and 3.31 per electron mass.
The conduction bottom lies at k = (0.000, 0.333, 0.500) in the calculated cell's axes, and is, by the weights at the k-mesh's own edge, 25% As s, 25% Sn p, 10% As p, 8% Sn s and 7% Al s. Its inverse masses along x, y and z are 6.10, 1.05 and 3.66 per electron mass.
The relaxation and the bands in r²SCAN+rVV10 took 4327 s on 60 CPU cores (AMD EPYC).
In our DFT code, on that code's own k-mesh, r²SCAN without rVV10 gives a gap of 1.37 eV and the hybrid with 12.5% exact exchange 1.89 eV. That share is 1/ε∞, with ε∞ = 8.02 from r²SCAN's linear response for F1-1, since this one's own ε∞ wasn't calculated. Adding the shift gives 1.60 eV.
The density of states per eV and atom, smeared by 0.1 eV, against the energy in eV from the valence top. An orbital's share counts only what lies in the atoms' spheres. Energies with no states are left out. Columns: total, As p, Sn s, Sn p, Cs d.
-7.6: 0.08 0.01 0.02 0.00 0.00
-7.4: 0.46 0.04 0.14 0.00 0.00
-7.2: 0.39 0.04 0.12 0.00 0.00
-7.0: 0.22 0.02 0.06 0.00 0.00
-6.8: 0.19 0.02 0.05 0.00 0.00
-6.6: 0.17 0.01 0.04 0.00 0.00
-6.4: 0.20 0.02 0.04 0.00 0.00
-6.2: 0.25 0.02 0.06 0.00 0.00
-6.0: 0.05 0.00 0.01 0.00 0.00
-5.6: 0.02 0.00 0.00 0.00 0.00
-5.4: 0.15 0.04 0.00 0.01 0.00
-5.2: 0.29 0.06 0.00 0.01 0.00
-5.0: 0.34 0.08 0.01 0.02 0.00
-4.8: 0.33 0.08 0.00 0.02 0.00
-4.6: 0.12 0.03 0.00 0.00 0.00
-4.4: 0.14 0.03 0.00 0.01 0.00
-4.2: 0.30 0.07 0.00 0.01 0.00
-4.0: 0.24 0.06 0.01 0.02 0.00
-3.8: 0.22 0.06 0.00 0.02 0.00
-3.6: 0.31 0.09 0.00 0.04 0.00
-3.4: 0.25 0.07 0.00 0.03 0.00
-3.2: 0.52 0.15 0.00 0.06 0.00
-3.0: 0.66 0.20 0.00 0.08 0.00
-2.8: 0.43 0.13 0.00 0.05 0.00
-2.6: 0.63 0.21 0.00 0.06 0.00
-2.4: 0.70 0.25 0.00 0.07 0.00
-2.2: 0.70 0.25 0.00 0.06 0.00
-2.0: 0.70 0.27 0.00 0.05 0.01
-1.8: 0.87 0.35 0.00 0.07 0.01
-1.6: 0.85 0.34 0.00 0.06 0.01
-1.4: 0.74 0.29 0.00 0.05 0.01
-1.2: 0.63 0.26 0.00 0.04 0.00
-1.0: 0.58 0.24 0.00 0.04 0.00
-0.8: 0.52 0.20 0.01 0.05 0.00
-0.6: 0.27 0.10 0.00 0.03 0.00
-0.4: 0.24 0.08 0.01 0.03 0.00
-0.2: 0.21 0.07 0.00 0.02 0.00
0.0: 0.04 0.02 0.00 0.00 0.00
1.0: 0.02 0.00 0.00 0.00 0.00
1.2: 0.04 0.00 0.00 0.00 0.00
1.4: 0.18 0.02 0.01 0.02 0.00
1.6: 0.32 0.04 0.01 0.03 0.01
1.8: 0.48 0.06 0.02 0.04 0.01
2.0: 0.56 0.08 0.03 0.04 0.02
2.2: 0.62 0.09 0.03 0.04 0.02
2.4: 0.68 0.10 0.03 0.04 0.03
2.6: 0.68 0.09 0.02 0.04 0.04
2.8: 0.64 0.08 0.02 0.05 0.04
3.0: 0.69 0.06 0.01 0.05 0.05
3.2: 0.83 0.07 0.01 0.06 0.07
3.4: 0.86 0.07 0.01 0.07 0.08
3.6: 0.76 0.06 0.00 0.07 0.07
3.8: 0.77 0.06 0.00 0.07 0.07
4.0: 0.78 0.06 0.00 0.06 0.09
4.2: 0.74 0.06 0.00 0.06 0.08
4.4: 0.69 0.06 0.00 0.05 0.08

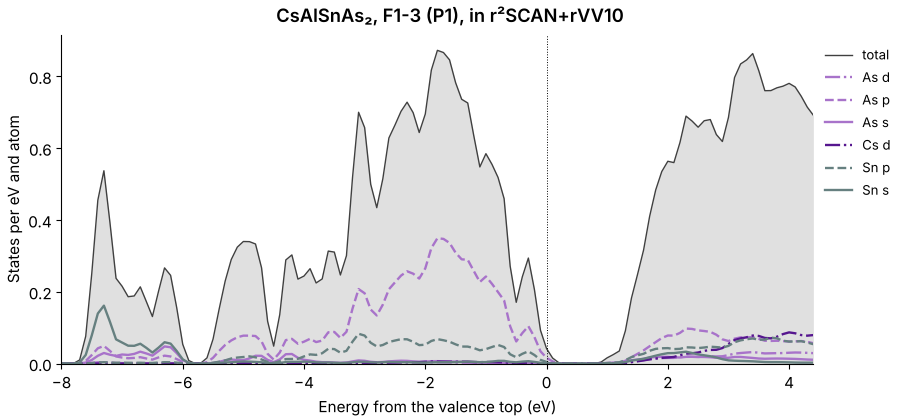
Density of states of F1-3, smeared by 0.1 eV. The gap on the k-mesh is 1.08 eV. The valence top has most weight on As p, and the conduction bottom on As s. No bands along a path were calculated for this cell of 40 atoms.

F1-39, an ordering of polymorph F1, has 40 atoms in the cell that was calculated.
Relaxed:
P1; a 8.127, b 9.929, c 15.948, α 76.4, β 82.6, γ 78.1
Cs 0.253 0.006 0.992
Cs 0.027 0.158 0.728
Cs 0.466 0.871 0.268
Cs 0.999 0.501 0.502
Cs 0.749 0.995 0.000
Cs 0.533 0.136 0.728
Cs 0.972 0.851 0.267
Cs 0.500 0.499 0.504
Al 0.325 0.570 0.127
Al 0.097 0.707 0.914
Al 0.401 0.669 0.719
Al 0.109 0.112 0.452
Al 0.903 0.297 0.081
Al 0.902 0.672 0.720
Al 0.608 0.113 0.453
Al 0.676 0.434 0.868
Sn 0.391 0.869 0.566
Sn 0.404 0.323 0.079
Sn 0.100 0.304 0.298
Sn 0.165 0.453 0.878
Sn 0.835 0.550 0.120
Sn 0.597 0.681 0.916
Sn 0.890 0.871 0.566
Sn 0.600 0.307 0.299
As 0.159 0.183 0.161
As 0.062 0.715 0.071
As 0.327 0.155 0.535
As 0.191 0.524 0.705
As 0.457 0.287 0.917
As 0.305 0.489 0.286
As 0.171 0.853 0.457
As 0.331 0.819 0.828
As 0.671 0.180 0.165
As 0.544 0.717 0.079
As 0.828 0.157 0.535
As 0.692 0.524 0.710
As 0.938 0.288 0.926
As 0.807 0.488 0.291
As 0.673 0.854 0.457
As 0.844 0.817 0.832
Cs has 6 to 8 As at 3.43–4.25 Å; Al has 3 As at 2.46–2.51 Å; Sn has 3 As at 2.64–2.71 Å.
By those neighbours, the Cs polyhedra share edges and faces with one another and form sheets; the Al polyhedra share corners with one another and form chains; the Sn polyhedra share corners with one another and form chains. All the bonds between cations and anions together form a three-dimensional network.
Volume 30.50 Å³/atom. Energy +12.7 meV/atom above DFT's lowest, where the learned potential had +10.8 above its own lowest of these.
On the final k-mesh, 3×3×2, the largest force is 0.039 eV/Å.
The gap is 1.05 eV, and direct to within 0.005 eV.
The valence top lies at k = (0.000, 0.000, 0.000) in the calculated cell's axes, and is, by the weights at the k-mesh's own edge, 67% As p, 17% Sn p, 4% Sn s and 3% Al p. Its inverse masses along x, y and z are 0.56, 1.45 and 2.77 per electron mass.
The conduction bottom lies at k = (0.000, 0.333, 0.500) in the calculated cell's axes, and is, by the weights at the k-mesh's own edge, 27% Sn p, 22% As s, 11% As p, 7% Sn s and 6% Al p. Its inverse masses along x, y and z are 5.97, 0.49 and 2.38 per electron mass.
The relaxation and the bands in r²SCAN+rVV10 took 3539 s on 60 CPU cores (Intel(R) Xeon(R) Processor).
In our DFT code, on that code's own k-mesh, r²SCAN without rVV10 gives a gap of 1.22 eV and the hybrid with 12.5% exact exchange 1.74 eV. That share is 1/ε∞, with ε∞ = 8.02 from r²SCAN's linear response for F1-1, since this one's own ε∞ wasn't calculated. Adding the shift gives 1.56 eV.

F1-SQS, a special quasirandom structure of polymorph F1, has 40 atoms in the cell that was calculated.
Relaxed:
P1; a 8.153, b 9.914, c 15.956, α 76.4, β 82.6, γ 78.1
Cs 0.251 0.000 0.004
Cs 0.033 0.130 0.735
Cs 0.472 0.845 0.266
Cs 0.004 0.496 0.495
Cs 0.749 0.994 0.004
Cs 0.533 0.126 0.732
Cs 0.972 0.857 0.268
Cs 0.500 0.504 0.500
Al 0.325 0.573 0.126
Al 0.097 0.701 0.919
Al 0.385 0.891 0.548
Al 0.101 0.313 0.291
Al 0.114 0.126 0.439
Al 0.827 0.572 0.127
Al 0.597 0.679 0.921
Al 0.668 0.443 0.876
Sn 0.396 0.323 0.081
Sn 0.399 0.699 0.704
Sn 0.171 0.447 0.879
Sn 0.898 0.877 0.557
Sn 0.902 0.322 0.082
Sn 0.899 0.673 0.717
Sn 0.595 0.335 0.284
Sn 0.603 0.131 0.443
As 0.163 0.179 0.172
As 0.055 0.706 0.074
As 0.317 0.150 0.542
As 0.200 0.511 0.707
As 0.459 0.280 0.920
As 0.292 0.490 0.286
As 0.180 0.854 0.456
As 0.339 0.810 0.842
As 0.663 0.178 0.167
As 0.556 0.704 0.075
As 0.837 0.156 0.538
As 0.688 0.507 0.712
As 0.941 0.283 0.920
As 0.822 0.488 0.287
As 0.665 0.850 0.461
As 0.835 0.807 0.843
Cs has 6 to 8 As at 3.42–4.18 Å; Al has 3 As at 2.45–2.59 Å; Sn has 3 As at 2.61–2.71 Å.
By those neighbours, the Cs polyhedra share edges and faces with one another and form sheets; the Al polyhedra share corners and edges with one another and form isolated groups and chains; the Sn polyhedra share corners and edges with one another and form isolated groups and chains. All the bonds between cations and anions together form a three-dimensional network.
Volume 30.56 Å³/atom. Energy +44.4 meV/atom above DFT's lowest, where the learned potential had +41.3 above its own lowest of these.
On the final k-mesh, 3×3×2, the largest force is 0.060 eV/Å.
The gap is 0.58 eV, and direct.
The valence top lies at k = (0.000, 0.333, 0.500) in the calculated cell's axes, and is, by the weights at the k-mesh's own edge, 60% As p, 11% Sn p, 9% Al p, 4% Cs p and 4% Sn s. Its inverse masses along x, y and z are -0.95, 1.42 and 1.25 per electron mass.
The conduction bottom lies at k = (0.000, 0.333, 0.500) in the calculated cell's axes, and is, by the weights at the k-mesh's own edge, 27% As p, 19% Sn s, 18% Sn p, 11% As s and 7% As d. Its inverse masses along x, y and z are 6.28, -0.06 and 0.81 per electron mass.
The relaxation and the bands in r²SCAN+rVV10 took 2998 s on 60 CPU cores (Intel(R) Xeon(R) Processor).
In our DFT code, on that code's own k-mesh, r²SCAN without rVV10 gives a gap of 0.57 eV and the hybrid with 12.5% exact exchange 1.09 eV. That share is 1/ε∞, with ε∞ = 8.02 from r²SCAN's linear response for F1-1. Adding the shift gives 1.10 eV.

F2-1, one ordering of polymorph F2, has 20 atoms in the cell that was calculated.
Its relaxation, from the learned potential's structure, with the volume in Å³/atom, the pressure in GPa, the largest force in eV/Å and the energy in meV/atom above the last step's:
30.189 +0.70 0.104 +1.86
30.797 0.00 0.104 +0.82
30.714 +0.03 0.015 +0.02
30.756 -0.01 0.004 0.00
Relaxed:
P21/m; a 11.056, b 4.087, c 13.642, α 90.0, β 93.8, γ 90.0
Cs 2e 0.076 0.250 0.639
Cs 2e 0.662 0.250 0.089
Al 2e 0.950 0.750 0.923
Al 2e 0.473 0.250 0.666
Sn 2e 0.342 0.750 0.452
Sn 2e 0.743 0.750 0.798
As 2e 0.346 0.750 0.646
As 2e 0.071 0.250 0.897
As 2e 0.592 0.250 0.824
As 2e 0.800 0.750 0.608
Cs has 6 As at 3.52–3.74 Å; Al has 3 As at 2.46–2.49 Å; Sn has 3 As at 2.64–2.70 Å.
By those neighbours, the Cs polyhedra share edges with one another and form sheets; the Al polyhedra share corners and edges with one another and form chains; the Sn polyhedra share corners with one another and form chains. All the bonds between cations and anions together form a three-dimensional network.

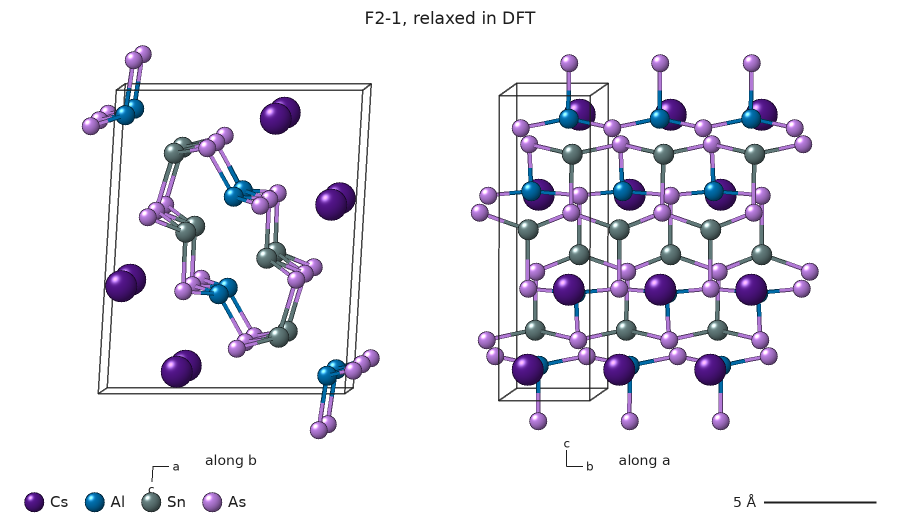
F2-1, relaxed in DFT, seen along b (left) and along a (right), with its conventional cell outlined. The bonds of Cs are left out.

Volume 30.76 Å³/atom. Energy +5.2 meV/atom above DFT's lowest, where the learned potential had +2.1 above its own lowest of these.
On the final k-mesh, 6×2×2, the largest force is 0.040 eV/Å.
The gap is 1.09 eV, and direct to within rounding.
The valence top lies at A, and is, by the weights at the k-mesh's own edge, 65% As p, 21% Sn p, 4% Sn s and 3% Al p. Its inverse masses along x, y and z are 2.49, 0.87 and 3.40 per electron mass.
The conduction bottom lies at A, and is, by the weights at the k-mesh's own edge, 30% As s, 29% Sn p, 8% As p, 7% Sn s and 6% Al s. Its inverse masses along x, y and z are 2.29, 5.88 and 2.94 per electron mass.
The relaxation and the bands in r²SCAN+rVV10 took 831 s on 60 CPU cores (AMD EPYC).
In our DFT code, on that code's own k-mesh, r²SCAN without rVV10 gives a gap of 1.13 eV and the hybrid with 12.5% exact exchange 1.63 eV. That share is 1/ε∞, with ε∞ = 8.02 from r²SCAN's linear response for F1-1, since this one's own ε∞ wasn't calculated. Adding the shift gives 1.59 eV.
The bands nearest the valence top, in eV from it:
Γ: -1.12 -1.10 -0.95 -0.93 -0.86 -0.75 -0.68 -0.12 1.33 1.51 1.61 1.76 2.07 2.18 2.30 2.40
Z: -1.92 -1.92 -1.84 -1.84 -1.33 -1.33 -1.29 -1.29 1.92 1.92 2.02 2.02 2.15 2.15 2.52 2.52
D: -1.93 -1.93 -1.81 -1.81 -1.33 -1.33 -1.07 -1.07 1.67 1.67 2.05 2.05 2.35 2.35 2.42 2.42
B: -1.11 -1.06 -1.00 -0.85 -0.77 -0.75 -0.60 -0.53 1.52 1.57 1.68 1.70 1.88 1.92 2.05 2.39
A: -1.08 -0.91 -0.91 -0.86 -0.72 -0.60 -0.22 0.00 1.09 1.19 1.46 1.54 1.83 2.00 2.20 2.36
E: -1.78 -1.78 -1.71 -1.71 -1.16 -1.16 -1.05 -1.05 1.58 1.58 1.62 1.62 1.80 1.80 2.45 2.45
C_2: -1.86 -1.86 -1.67 -1.67 -1.47 -1.47 -1.09 -1.09 1.63 1.63 1.75 1.75 1.93 1.93 2.15 2.15
Y_2: -1.08 -1.01 -0.87 -0.75 -0.74 -0.52 -0.52 -0.18 1.32 1.49 1.53 1.72 1.76 2.04 2.12 2.36
0.5 of the way from Γ to Z: -1.57 -1.48 -1.45 -1.30 -1.15 -0.93 -0.62 -0.57 1.96 1.97 2.07 2.23 2.26 2.42 2.60 2.75
0.5 of the way from Z to D: -1.93 -1.93 -1.83 -1.83 -1.33 -1.33 -1.18 -1.18 1.76 1.76 2.09 2.09 2.22 2.22 2.43 2.43
0.5 of the way from D to B: -1.44 -1.40 -1.39 -1.28 -1.10 -0.92 -0.58 -0.48 1.53 1.56 2.19 2.19 2.31 2.39 2.74 2.86
0.5 of the way from B to Γ: -1.10 -1.08 -1.01 -0.91 -0.86 -0.75 -0.60 -0.30 1.39 1.53 1.65 1.75 1.96 2.08 2.17 2.47
0.5 of the way from Γ to A: -1.09 -1.04 -0.98 -0.89 -0.77 -0.73 -0.40 -0.04 1.17 1.40 1.62 1.72 1.86 2.02 2.18 2.48
0.5 of the way from A to E: -1.57 -1.44 -1.40 -1.38 -1.22 -0.91 -0.68 -0.65 1.83 1.90 2.06 2.31 2.35 2.54 2.69 2.96
0.5 of the way from E to Z: -1.84 -1.84 -1.78 -1.78 -1.25 -1.25 -1.16 -1.16 1.69 1.69 1.82 1.82 2.04 2.04 2.46 2.46
0.5 of the way from Z to C_2: -1.87 -1.87 -1.76 -1.76 -1.41 -1.41 -1.18 -1.18 1.78 1.78 1.90 1.90 1.99 1.99 2.35 2.35
0.5 of the way from C_2 to Y_2: -1.58 -1.55 -1.48 -1.36 -1.13 -0.97 -0.73 -0.60 1.86 1.97 2.26 2.41 2.65 2.71 2.81 3.01
0.5 of the way from Y_2 to Γ: -1.09 -1.08 -0.92 -0.87 -0.77 -0.74 -0.41 -0.21 1.31 1.51 1.57 1.70 2.02 2.04 2.27 2.39
The density of states per eV and atom, smeared by 0.1 eV, against the energy in eV from the valence top. An orbital's share counts only what lies in the atoms' spheres. Energies with no states are left out. Columns: total, As p, Sn s, Sn p, Cs d.
-7.6: 0.12 0.01 0.04 0.00 0.00
-7.4: 0.53 0.05 0.16 0.00 0.00
-7.2: 0.36 0.03 0.10 0.00 0.00
-7.0: 0.16 0.01 0.04 0.00 0.00
-6.8: 0.23 0.02 0.06 0.00 0.00
-6.6: 0.11 0.01 0.03 0.00 0.00
-6.4: 0.16 0.01 0.03 0.00 0.00
-6.2: 0.14 0.01 0.03 0.00 0.00
-6.0: 0.13 0.01 0.03 0.00 0.00
-5.8: 0.05 0.00 0.01 0.00 0.00
-5.6: 0.09 0.02 0.00 0.00 0.00
-5.4: 0.18 0.04 0.00 0.01 0.00
-5.2: 0.28 0.06 0.00 0.01 0.00
-5.0: 0.31 0.07 0.01 0.02 0.00
-4.8: 0.27 0.06 0.00 0.02 0.00
-4.6: 0.12 0.03 0.00 0.00 0.00
-4.4: 0.13 0.03 0.00 0.01 0.00
-4.2: 0.31 0.07 0.01 0.01 0.00
-4.0: 0.29 0.08 0.01 0.02 0.00
-3.8: 0.22 0.06 0.00 0.03 0.00
-3.6: 0.27 0.08 0.00 0.04 0.00
-3.4: 0.25 0.07 0.00 0.03 0.00
-3.2: 0.72 0.21 0.01 0.09 0.00
-3.0: 0.57 0.17 0.00 0.07 0.00
-2.8: 0.44 0.13 0.00 0.05 0.00
-2.6: 0.57 0.19 0.00 0.05 0.00
-2.4: 0.88 0.31 0.01 0.08 0.00
-2.2: 0.58 0.21 0.00 0.05 0.00
-2.0: 0.67 0.25 0.00 0.06 0.01
-1.8: 0.96 0.38 0.00 0.08 0.01
-1.6: 0.70 0.28 0.00 0.05 0.01
-1.4: 0.72 0.29 0.00 0.05 0.01
-1.2: 0.59 0.24 0.00 0.04 0.00
-1.0: 0.65 0.26 0.01 0.05 0.01
-0.8: 0.58 0.23 0.01 0.05 0.00
-0.6: 0.25 0.09 0.00 0.02 0.00
-0.4: 0.26 0.09 0.01 0.03 0.00
-0.2: 0.09 0.04 0.00 0.01 0.00
0.0: 0.03 0.01 0.00 0.00 0.00
1.0: 0.01 0.00 0.00 0.00 0.00
1.2: 0.04 0.00 0.00 0.00 0.00
1.4: 0.13 0.01 0.01 0.01 0.00
1.6: 0.45 0.05 0.02 0.03 0.02
1.8: 0.54 0.07 0.03 0.04 0.02
2.0: 0.65 0.08 0.03 0.04 0.02
2.2: 0.57 0.07 0.02 0.04 0.02
2.4: 0.78 0.10 0.03 0.05 0.04
2.6: 0.72 0.09 0.02 0.05 0.04
2.8: 0.60 0.06 0.01 0.04 0.04
3.0: 0.76 0.07 0.01 0.04 0.07
3.2: 0.82 0.07 0.01 0.05 0.07
3.4: 0.87 0.08 0.01 0.08 0.08
3.6: 0.74 0.07 0.01 0.06 0.07
3.8: 0.78 0.07 0.00 0.07 0.07
4.0: 0.82 0.07 0.00 0.08 0.08
4.2: 0.74 0.06 0.00 0.07 0.07
4.4: 0.64 0.04 0.00 0.06 0.08
4.6: 0.76 0.05 0.00 0.06 0.10
4.8: 0.68 0.05 0.00 0.05 0.09
5.0: 0.67 0.04 0.00 0.05 0.08
5.2: 0.70 0.05 0.00 0.04 0.08
5.4: 0.82 0.05 0.00 0.05 0.10
5.6: 0.91 0.06 0.00 0.05 0.13
5.8: 0.91 0.06 0.00 0.04 0.14

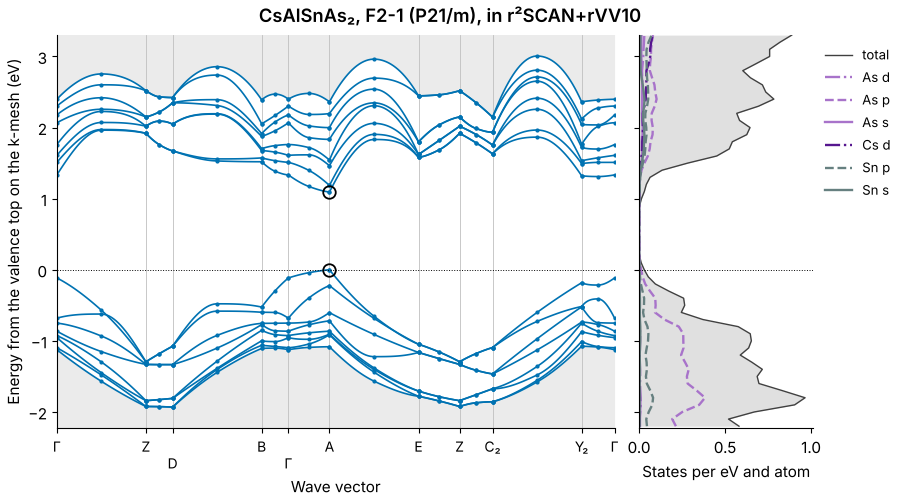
Bands and density of states of F2-1, in its cell of 20 atoms. The gap is 1.09 eV and direct. The valence top lies at A with most weight on As p, and the conduction bottom at A with most on As s. Dots are calculated levels and lines join them in order of energy; only 16 bands round the valence top were kept, and any others lie in the grey areas. Rings mark the band edges.
